# Infrared spectrum and reflectivity: Y3Ga5B8O24, polymorph F1

The nominal charges in Y3Ga5B8O24 are Y +3, Ga +3, B +3 and O -2.

The state of this polymorph that was run is F1-1.

## The lines

A vibration absorbs infrared light if it moves charge. Its dipole p is the sum over the atoms of the Born charge times the mass-weighted eigenvector over the root of the mass. The modes are from r²SCAN+rVV10 and the Born charges from r²SCAN, both in our DFT code. A line's strength, averaged over directions, is 974.88 |p|² in km/mol of cells, with p in e/√amu. For the strongest, at 1241 cm⁻¹ (Au), that is 974.88 × 6.64577 = 6478.8 km/mol, and the cell holds one formula unit.

| cm⁻¹ | µm | Symmetry | Strength (km/mol per formula unit) | Share of all (%) | Share along x, y, z (%) | Kinetic energy and motion |
| --- | --- | --- | --- | --- | --- | --- |
| 68.4 | 146.2 | Au | 61.3 | 0.2 | 56 34 10 | Y 53%, Ga 26%, O 19% |
| 100.4 | 99.6 | Au | 35.2 | 0.1 | 69 29 2 | Y 71%, O 23% |
| 114.0 | 87.7 | Au | 41.7 | 0.1 | 14 78 8 | Y 71%, O 18% |
| 120.1 | 83.3 | Au | 11.8 | 0.0 | 89 5 6 | Y 70%, O 16% |
| 123.2 | 81.2 | Au | 201 | 0.6 | 94 4 2 | Y 48%, Ga 25%, O 24% |
| 139.5 | 71.7 | Au | 136 | 0.4 | 18 75 7 | Y 55%, Ga 24%, O 19% |
| 141.5 | 70.7 | Au | 188 | 0.5 | 48 29 22 | Y 41%, Ga 30%, O 26% |
| 148.3 | 67.5 | Au | 414 | 1.2 | 10 84 6 | Ga 36%, O 32%, Y 28% |
| 162.2 | 61.7 | Au | 184 | 0.5 | 71 8 21 | Ga 44%, O 33%, Y 17% |
| 162.6 | 61.5 | Au | 42.5 | 0.1 | 39 54 8 | Y 48%, Ga 32%, O 17% |
| 173.0 | 57.8 | Au | 105 | 0.3 | 0 59 40 | Ga 43%, O 32%, Y 20% |
| 190.3 | 52.5 | Au | 1133 | 3.3 | 2 1 97 | O 55%, Y 24%, Ga 15% |
| 205.1 | 48.8 | Au | 56.6 | 0.2 | 1 0 98 | O 56%, Y 33% |
| 213.1 | 46.9 | Au | 70.0 | 0.2 | 16 26 58 | Y 42%, Ga 36%, O 19% |
| 220.4 | 45.4 | Au | 394 | 1.1 | 1 0 99 | Ga 48%, O 33% |
| 224.0 | 44.7 | Au | 97.1 | 0.3 | 13 11 76 | O 45%, Ga 36% |
| 226.4 | 44.2 | Au | 79.4 | 0.2 | 79 16 4 | O 54%, Ga 31% |
| 241.0 | 41.5 | Au | 434 | 1.2 | 97 3 0 | O 45%, Ga 42% |
| 249.8 | 40.0 | Au | 329 | 0.9 | 5 95 0 | Ga 45%, O 44% |
| 262.2 | 38.1 | Au | 438 | 1.3 | 4 95 1 | O 51%, Ga 37% |
| 277.8 | 36.0 | Au | 231 | 0.7 | 97 3 0 | O 73%, Ga 18% |
| 284.8 | 35.1 | Au | 202 | 0.6 | 51 0 49 | O 46%, Ga 34%, Y 16% |
| 288.2 | 34.7 | Au | 35.0 | 0.1 | 1 37 61 | O 67%; shifts BO₃ groups |
| 291.4 | 34.3 | Au | 20.7 | 0.1 | 3 38 60 | O 71%, Ga 18% |
| 303.6 | 32.9 | Au | 70.4 | 0.2 | 10 35 55 | O 75% |
| 319.0 | 31.3 | Au | 559 | 1.6 | 52 40 8 | O 81%; turns BO₃ groups |
| 332.2 | 30.1 | Au | 245 | 0.7 | 95 2 3 | O 49%, Ga 32%, Y 15% |
| 347.9 | 28.7 | Au | 521 | 1.5 | 8 91 1 | O 82% |
| 353.7 | 28.3 | Au | 999 | 2.9 | 20 80 0 | O 76% |
| 355.5 | 28.1 | Au | 208 | 0.6 | 99 0 1 | O 83%; turns BO₃ groups |
| 358.9 | 27.9 | Au | 416 | 1.2 | 80 16 3 | O 81%; turns BO₃ groups |
| 363.3 | 27.5 | Au | 561 | 1.6 | 84 8 7 | O 82%; turns BO₃ groups |
| 377.1 | 26.5 | Au | 206 | 0.6 | 0 96 3 | O 77%; turns BO₃ groups |
| 395.9 | 25.3 | Au | 313 | 0.9 | 16 5 80 | O 81%; turns BO₃ groups |
| 408.5 | 24.5 | Au | 550 | 1.6 | 50 33 17 | O 67%, Ga 19%; stretches Ga–O |
| 430.3 | 23.2 | Au | 193 | 0.6 | 12 3 85 | O 75%; stretches Ga–O |
| 434.8 | 23.0 | Au | 242 | 0.7 | 5 7 88 | O 75% |
| 448.0 | 22.3 | Au | 209 | 0.6 | 15 40 45 | O 73%, B 19% |
| 490.5 | 20.4 | Au | 7.57 | 0.0 | 18 68 14 | O 59%, B 30% |
| 618.8 | 16.2 | Au | 1.54 | 0.0 | 0 70 30 | O 93%; bends BO₃ groups |
| 622.7 | 16.1 | Au | 14.5 | 0.0 | 92 0 7 | O 91%; bends BO₃ groups |
| 643.4 | 15.5 | Au | 24.9 | 0.1 | 30 47 23 | O 92%; bends BO₃ groups |
| 648.7 | 15.4 | Au | 40.6 | 0.1 | 96 2 2 | O 91%; bends BO₃ groups |
| 658.9 | 15.2 | Au | 142 | 0.4 | 5 93 2 | O 91%; bends BO₃ groups |
| 667.2 | 15.0 | Au | 124 | 0.4 | 57 40 3 | O 91%; bends BO₃ groups |
| 673.0 | 14.9 | Au | 459 | 1.3 | 98 2 0 | O 90%; bends BO₃ groups |
| 679.2 | 14.7 | Au | 380 | 1.1 | 0 94 6 | O 89%; bends BO₃ groups |
| 716.0 | 14.0 | Au | 2517 | 7.2 | 0 0 100 | B 74%, O 26%; bends BO₃ groups |
| 730.8 | 13.7 | Au | 68.2 | 0.2 | 19 70 12 | B 68%, O 32%; bends BO₃ groups |
| 739.8 | 13.5 | Au | 62.9 | 0.2 | 4 8 88 | B 69%, O 31%; bends BO₃ groups |
| 772.4 | 12.9 | Au | 3.18 | 0.0 | 0 0 100 | B 56%, O 42%; bends BO₃ groups |
| 932.2 | 10.7 | Au | 13.2 | 0.0 | 94 6 0 | O 99%; stretches B–O symmetrically |
| 946.4 | 10.6 | Au | 22.2 | 0.1 | 100 0 0 | O 99%; stretches B–O symmetrically |
| 954.1 | 10.5 | Au | 3.02 | 0.0 | 45 50 5 | O 99%; stretches B–O symmetrically |
| 963.3 | 10.4 | Au | 2.00 | 0.0 | 81 15 4 | O 99%; stretches B–O symmetrically |
| 1217.3 | 8.2 | Au | 3375 | 9.7 | 99 1 0 | B 74%, O 26%; stretches B–O out of phase |
| 1221.5 | 8.2 | Au | 3549 | 10.2 | 9 91 0 | B 75%, O 25%; stretches B–O out of phase |
| 1241.1 | 8.1 | Au | 6479 | 18.6 | 14 86 0 | B 74%, O 26%; stretches B–O out of phase |
| 1247.8 | 8.0 | Au | 3692 | 10.6 | 94 6 0 | B 75%, O 25%; stretches B–O out of phase |
| 1266.6 | 7.9 | Au | 2492 | 7.2 | 71 29 0 | B 74%, O 25%; stretches B–O out of phase |
| 1278.0 | 7.8 | Au | 203 | 0.6 | 8 90 2 | B 73%, O 26%; stretches B–O out of phase |
| 1295.7 | 7.7 | Au | 650 | 1.9 | 68 29 3 | B 75%, O 25%; stretches B–O out of phase |
| 1349.2 | 7.4 | Au | 256 | 0.7 | 27 72 2 | B 71%, O 28%; stretches B–O out of phase |

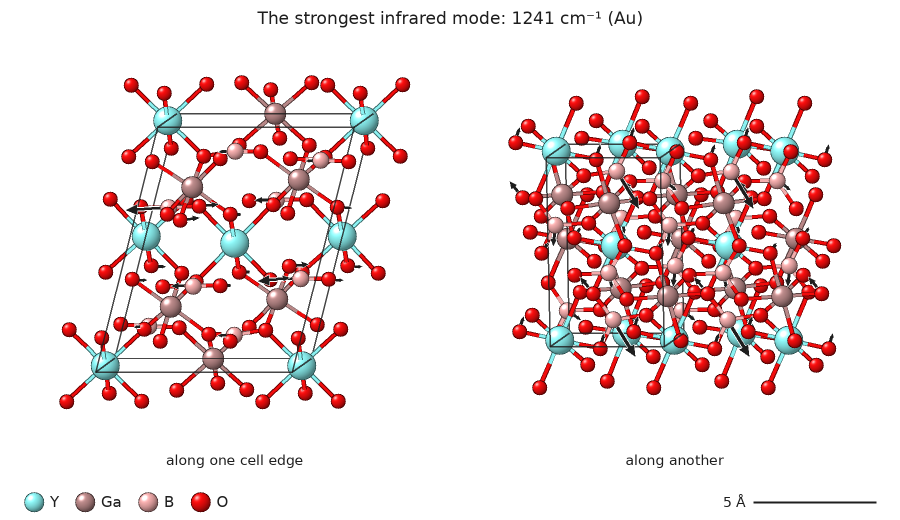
The strongest infrared mode of polymorph F1 of Y3Ga5B8O24, at 1241 cm⁻¹ (Au). Its kinetic energy and motion: B 74%, O 26%; stretches B–O out of phase. The arrows give the atoms' displacements, much enlarged and seen along two edges of the cell. Those under 15% of the largest are left out.

## The spectrum

A line's oscillator tensor is S(αβ) = 4π(e²/4πε₀) p(α) p(β)/V, with e²/4πε₀ = 14.400 eV Å and V = 386.68 Å³, times 521.47² to put it in cm⁻². With ε∞, from the permittivity's run, in the last row:

| cm⁻¹ | S xx | yy | zz | yz | xz | xy |
| --- | --- | --- | --- | --- | --- | --- |
| 68.4 | 4443 | 2755 | 804 | -1488 | 1890 | -3499 |
| 100.4 | 3174 | 1330 | 93 | 351 | 542 | 2055 |
| 114.0 | 748 | 4264 | 437 | 1366 | 572 | 1786 |
| 120.1 | 1375 | 74 | 93 | 83 | -357 | -320 |
| 123.2 | 24629 | 991 | 605 | -774 | 3861 | -4940 |
| 139.5 | 3115 | 13326 | 1281 | 4131 | 1997 | 6443 |
| 141.5 | 11820 | 7188 | 5495 | -6285 | -8059 | 9218 |
| 148.3 | 5206 | 45417 | 3394 | 12415 | -4203 | -15377 |
| 162.2 | 17013 | 2024 | 5011 | -3185 | -9233 | 5869 |
| 162.6 | 2160 | 2976 | 417 | -1114 | -949 | 2535 |
| 173.0 | 5 | 8133 | 5539 | -6712 | 167 | -202 |
| 190.3 | 2833 | 1540 | 143536 | 14868 | 20166 | 2089 |
| 205.1 | 111 | 35 | 7237 | 504 | -895 | -62 |
| 213.1 | 1461 | 2404 | 5267 | -3558 | 2774 | -1874 |
| 220.4 | 529 | 220 | 50649 | -3341 | 5174 | -341 |
| 224.0 | 1645 | 1374 | 9654 | -3643 | 3986 | -1504 |
| 226.4 | 8237 | 1680 | 445 | -865 | -1915 | 3720 |
| 241.0 | 54725 | 1960 | 0 | -18 | -93 | 10357 |
| 249.8 | 1947 | 40889 | 54 | -1490 | -325 | 8923 |
| 262.2 | 2521 | 54381 | 308 | 4095 | -882 | -11710 |
| 277.8 | 29181 | 909 | 20 | -134 | 758 | -5151 |
| 284.8 | 13491 | 18 | 12801 | 475 | -13142 | -488 |
| 288.2 | 53 | 1712 | 2802 | 2190 | 385 | 301 |
| 291.4 | 69 | 1025 | 1611 | 1285 | -334 | -266 |
| 303.6 | 873 | 3222 | 5091 | 4050 | 2109 | 1678 |
| 319.0 | 37938 | 29379 | 5599 | -12826 | -14575 | 33385 |
| 332.2 | 30322 | 674 | 1012 | -826 | 5539 | -4521 |
| 347.9 | 5464 | 61853 | 730 | 6718 | -1997 | -18384 |
| 353.7 | 25432 | 104943 | 6 | -819 | 403 | -51662 |
| 355.5 | 26927 | 19 | 164 | 56 | -2103 | -720 |
| 358.9 | 43599 | 8828 | 1893 | -4088 | -9084 | 19619 |
| 363.3 | 61863 | 6098 | 5332 | -5702 | 18162 | -19423 |
| 377.1 | 20 | 25927 | 922 | 4889 | -137 | -727 |
| 395.9 | 6455 | 1916 | 32487 | -7889 | 14481 | -3517 |
| 408.5 | 35751 | 23576 | 12415 | -17108 | -21067 | 29032 |
| 430.3 | 2997 | 770 | 21376 | 4057 | -8004 | -1519 |
| 434.8 | 1574 | 2074 | 27905 | 7608 | 6627 | 1807 |
| 448.0 | 4108 | 11029 | 12171 | 11586 | 7071 | 6731 |
| 490.5 | 173 | 673 | 142 | -309 | -157 | 341 |
| 618.8 | 0 | 141 | 60 | 92 | 2 | 4 |
| 622.7 | 1750 | 3 | 141 | -21 | -496 | 75 |
| 643.4 | 969 | 1527 | 757 | 1075 | 856 | 1216 |
| 648.7 | 5098 | 123 | 80 | -100 | 640 | -793 |
| 658.9 | 989 | 17237 | 308 | 2305 | 552 | 4128 |
| 667.2 | 9301 | 6481 | 427 | 1663 | 1993 | 7764 |
| 673.0 | 58734 | 1044 | 84 | -295 | 2215 | -7832 |
| 679.2 | 29 | 46458 | 3087 | -11976 | 299 | -1158 |
| 716.0 | 85 | 48 | 328353 | 3963 | -5280 | -64 |
| 730.8 | 1656 | 6216 | 1032 | 2533 | -1307 | -3208 |
| 739.8 | 302 | 670 | 7235 | -2202 | 1479 | -450 |
| 772.4 | 0 | 0 | 414 | -11 | 8 | 0 |
| 932.2 | 1631 | 96 | 0 | 7 | -28 | -395 |
| 946.4 | 2898 | 6 | 0 | -2 | 36 | -127 |
| 954.1 | 177 | 197 | 20 | 62 | 59 | 187 |
| 963.3 | 212 | 39 | 10 | 20 | 46 | 91 |
| 1217.3 | 434753 | 5178 | 656 | 1843 | -16885 | -47444 |
| 1221.5 | 43765 | 419483 | 29 | -3465 | -1119 | 135494 |
| 1241.1 | 114735 | 730820 | 136 | 9979 | -3954 | -289569 |
| 1247.8 | 451136 | 30778 | 10 | -554 | -2123 | 117836 |
| 1266.6 | 229802 | 94829 | 603 | 7560 | 11769 | 147620 |
| 1278.0 | 2140 | 23698 | 601 | -3774 | 1134 | -7121 |
| 1295.7 | 57804 | 24296 | 2753 | -8178 | 12615 | -37475 |
| 1349.2 | 8871 | 23988 | 522 | 3537 | -2151 | -14588 |
| ε∞ | 3.479 | 3.485 | 3.170 | 0.002 | -0.003 | 0.001 |

Each line is a damped oscillator, which adds S/(ω₀² − ω² − iγω) to ε∞. A harmonic calculation gives no γ, so for drawing and tabulating the curves it is set to 3 cm⁻¹ plus 2% of ω₀, which is a setting and not a result. The peaks' heights rest on that, and their areas don't. With the complex index N = √ε, the reflectivity at normal incidence is |(N − 1)/(N + 1)|² and the absorption coefficient is 4πω Im N, with ω in cm⁻¹. Where a line is strong enough for its longitudinal frequency to lie well above it compared with the damping, the real part of the permittivity along its polarisation is negative over much of the range between the two, so light of that polarisation is strongly reflected there (a reststrahlen band), with a peak reflectivity that depends on the assumed damping. The permittivity has off-diagonal entries, which mix the polarisations, so these curves from its diagonal are approximate.

| cm⁻¹ | ε xx (real, imaginary) | ε yy (real, imaginary) | ε zz (real, imaginary) | Reflectivity along x, y, z (%) | Mean absorption (cm⁻¹) |
| --- | --- | --- | --- | --- | --- |
| 15 | 13.50, 0.04 | 13.21, 0.03 | 11.55, 0.02 | 32.7 32.3 29.7 | 0.855 |
| 30 | 13.87, 0.10 | 13.49, 0.08 | 11.72, 0.05 | 33.3 32.7 30.0 | 3.88 |
| 45 | 14.73, 0.22 | 14.13, 0.16 | 12.05, 0.09 | 34.4 33.6 30.5 | 12.0 |
| 60 | 17.58, 1.11 | 16.04, 0.73 | 12.82, 0.27 | 37.9 36.1 31.7 | 65.5 |
| 75 | 10.58, 1.73 | 11.90, 1.13 | 11.90, 0.41 | 28.5 30.4 30.3 | 153 |
| 90 | 15.85, 0.92 | 15.38, 0.60 | 13.25, 0.26 | 35.9 35.3 32.4 | 85.6 |
| 105 | 15.99, 2.72 | 17.01, 1.73 | 14.54, 0.45 | 36.4 37.3 34.2 | 267 |
| 120 | 31.49, 18.87 | 17.59, 3.15 | 16.33, 1.22 | 52.7 38.3 36.5 | 1075 |
| 135 | 12.02, 6.14 | 31.92, 9.19 | 20.42, 2.44 | 34.0 50.0 40.9 | 1094 |
| 150 | 3.25, 7.85 | -17.38, 40.60 | 16.28, 5.01 | 32.4 72.1 37.7 | 4888 |
| 165 | -3.78, 11.38 | -0.97, 6.06 | 21.96, 6.11 | 52.4 37.9 43.1 | 3690 |
| 180 | 5.55, 1.30 | 1.43, 2.37 | 40.52, 12.54 | 17.1 13.1 54.2 | 1558 |
| 195 | 7.54, 1.53 | 5.72, 1.27 | -40.17, 39.49 | 22.3 17.5 82.0 | 6115 |
| 210 | 11.86, 1.79 | 9.70, 1.79 | -2.23, 10.97 | 30.6 26.9 48.4 | 2757 |
| 225 | 15.52, 7.42 | 11.50, 2.98 | -23.00, 19.13 | 38.5 30.6 78.5 | 6124 |
| 240 | 14.63, 28.50 | 18.04, 5.19 | -8.94, 2.15 | 54.7 39.5 86.9 | 6600 |
| 255 | 2.80, 3.66 | 8.17, 14.20 | -3.34, 1.05 | 18.6 42.5 77.6 | 5157 |
| 270 | 10.78, 4.53 | -5.53, 6.82 | 0.10, 1.08 | 30.9 58.6 15.1 | 4583 |
| 285 | 1.73, 9.57 | 3.64, 2.38 | 0.78, 6.59 | 38.3 14.4 32.9 | 5138 |
| 300 | 7.26, 2.54 | 7.92, 2.46 | 0.18, 2.19 | 22.8 24.0 18.9 | 2389 |
| 315 | 14.97, 9.10 | 13.20, 7.16 | 1.12, 1.77 | 39.3 36.1 9.9 | 3669 |
| 330 | 9.14, 11.52 | 10.57, 4.70 | 1.16, 0.97 | 38.9 30.8 4.1 | 3860 |
| 345 | 12.73, 8.84 | 23.86, 21.87 | 2.65, 0.76 | 37.4 51.8 6.7 | 5012 |
| 360 | -1.82, 31.16 | -16.22, 18.40 | 3.71, 2.03 | 61.5 72.5 13.5 | 13703 |
| 375 | -10.47, 5.25 | -5.54, 8.64 | 4.13, 1.27 | 77.9 57.1 12.8 | 10133 |
| 390 | -2.38, 2.78 | -4.51, 2.63 | 7.29, 4.12 | 48.9 67.8 25.2 | 7644 |
| 405 | 0.50, 6.77 | -0.59, 4.68 | 1.92, 4.51 | 34.2 33.1 23.0 | 7843 |
| 420 | -3.95, 2.21 | -2.86, 1.65 | 3.56, 2.87 | 67.5 64.2 16.0 | 7963 |
| 435 | -1.84, 1.45 | -0.67, 1.40 | -0.71, 8.76 | 53.8 31.5 41.8 | 8523 |
| 450 | -0.97, 1.15 | -0.99, 2.24 | -2.21, 3.28 | 41.6 33.7 45.2 | 7876 |
| 465 | 0.00, 0.37 | -0.14, 0.48 | -0.50, 0.71 | 22.7 27.8 37.0 | 3549 |
| 480 | 0.79, 0.24 | 0.77, 0.29 | 0.69, 0.35 | 0.8 1.1 1.8 | 1003 |
| 495 | 1.33, 0.20 | 1.26, 0.26 | 1.37, 0.24 | 0.7 0.7 0.9 | 625 |
| 510 | 1.78, 0.15 | 1.74, 0.16 | 1.88, 0.18 | 2.1 2.0 2.5 | 389 |
| 525 | 2.15, 0.13 | 2.13, 0.13 | 2.28, 0.15 | 3.6 3.5 4.2 | 309 |
| 540 | 2.48, 0.12 | 2.46, 0.12 | 2.63, 0.14 | 5.0 4.9 5.6 | 272 |
| 555 | 2.78, 0.12 | 2.75, 0.12 | 2.95, 0.14 | 6.3 6.2 7.0 | 257 |
| 570 | 3.07, 0.12 | 3.03, 0.12 | 3.26, 0.15 | 7.5 7.3 8.3 | 260 |
| 585 | 3.36, 0.14 | 3.31, 0.13 | 3.59, 0.16 | 8.7 8.5 9.6 | 283 |
| 600 | 3.68, 0.18 | 3.61, 0.15 | 3.94, 0.19 | 9.9 9.7 10.9 | 339 |
| 615 | 4.08, 0.31 | 3.96, 0.22 | 4.36, 0.25 | 11.5 11.0 12.5 | 494 |
| 630 | 4.42, 0.48 | 4.44, 0.36 | 4.85, 0.34 | 12.8 12.8 14.2 | 734 |
| 645 | 5.09, 1.12 | 5.11, 0.93 | 5.47, 0.53 | 15.6 15.4 16.2 | 1521 |
| 660 | 5.85, 2.35 | 4.95, 2.69 | 6.38, 0.76 | 19.4 18.1 18.9 | 3350 |
| 675 | 1.54, 5.54 | 4.16, 4.09 | 7.79, 1.42 | 27.8 20.9 22.8 | 7409 |
| 690 | 1.06, 1.18 | 1.00, 1.78 | 10.25, 2.81 | 5.8 10.5 28.6 | 4823 |
| 705 | 2.10, 0.44 | 2.14, 0.57 | 15.34, 10.33 | 3.8 4.3 40.7 | 4727 |
| 720 | 2.66, 0.29 | 2.83, 0.46 | -7.63, 21.79 | 5.9 6.8 62.5 | 12501 |
| 735 | 2.88, 0.28 | 2.76, 0.59 | -7.33, 5.03 | 6.8 6.7 69.7 | 9568 |
| 750 | 3.11, 0.15 | 2.97, 0.23 | -4.14, 1.87 | 7.7 7.1 72.0 | 6884 |
| 765 | 3.32, 0.11 | 3.24, 0.13 | -2.19, 0.90 | 8.5 8.2 70.0 | 5051 |
| 780 | 3.50, 0.09 | 3.45, 0.10 | -1.10, 0.53 | 9.2 9.0 63.6 | 3691 |
| 795 | 3.65, 0.08 | 3.61, 0.09 | -0.38, 0.34 | 9.8 9.6 49.1 | 2371 |
| 810 | 3.78, 0.08 | 3.75, 0.08 | 0.13, 0.24 | 10.3 10.2 17.5 | 1063 |
| 825 | 3.90, 0.08 | 3.88, 0.08 | 0.50, 0.18 | 10.8 10.7 3.2 | 572 |
| 840 | 4.02, 0.07 | 4.00, 0.08 | 0.79, 0.14 | 11.2 11.1 0.5 | 412 |
| 855 | 4.14, 0.08 | 4.11, 0.08 | 1.02, 0.11 | 11.6 11.5 0.1 | 335 |
| 870 | 4.25, 0.08 | 4.23, 0.08 | 1.20, 0.09 | 12.0 11.9 0.3 | 293 |
| 885 | 4.37, 0.09 | 4.34, 0.08 | 1.36, 0.08 | 12.4 12.3 0.6 | 270 |
| 900 | 4.49, 0.10 | 4.45, 0.08 | 1.50, 0.07 | 12.9 12.7 1.0 | 262 |
| 915 | 4.63, 0.12 | 4.57, 0.09 | 1.61, 0.06 | 13.4 13.1 1.4 | 277 |
| 930 | 4.74, 0.21 | 4.68, 0.10 | 1.71, 0.05 | 13.8 13.5 1.8 | 355 |
| 945 | 4.76, 0.28 | 4.81, 0.11 | 1.80, 0.04 | 13.9 14.0 2.1 | 414 |
| 960 | 4.81, 0.19 | 4.93, 0.12 | 1.88, 0.04 | 14.0 14.4 2.5 | 337 |
| 975 | 4.97, 0.15 | 5.07, 0.12 | 1.95, 0.04 | 14.5 14.8 2.7 | 296 |
| 990 | 5.14, 0.14 | 5.22, 0.13 | 2.02, 0.03 | 15.0 15.3 3.0 | 297 |
| 1005 | 5.31, 0.15 | 5.38, 0.15 | 2.07, 0.03 | 15.6 15.8 3.3 | 315 |
| 1020 | 5.50, 0.17 | 5.57, 0.17 | 2.13, 0.03 | 16.2 16.4 3.5 | 342 |
| 1035 | 5.70, 0.19 | 5.77, 0.19 | 2.18, 0.02 | 16.8 17.0 3.7 | 380 |
| 1050 | 5.94, 0.22 | 6.01, 0.22 | 2.22, 0.02 | 17.5 17.7 3.9 | 428 |
| 1065 | 6.20, 0.26 | 6.27, 0.26 | 2.26, 0.02 | 18.3 18.5 4.1 | 491 |
| 1080 | 6.51, 0.31 | 6.59, 0.31 | 2.30, 0.02 | 19.1 19.3 4.2 | 572 |
| 1095 | 6.88, 0.37 | 6.96, 0.38 | 2.34, 0.02 | 20.1 20.3 4.4 | 680 |
| 1110 | 7.33, 0.47 | 7.42, 0.47 | 2.37, 0.02 | 21.3 21.5 4.5 | 827 |
| 1125 | 7.90, 0.60 | 7.99, 0.61 | 2.40, 0.02 | 22.7 22.9 4.7 | 1033 |
| 1140 | 8.63, 0.81 | 8.73, 0.81 | 2.44, 0.02 | 24.4 24.6 4.8 | 1334 |
| 1155 | 9.63, 1.15 | 9.73, 1.14 | 2.46, 0.01 | 26.5 26.7 4.9 | 1804 |
| 1170 | 11.05, 1.79 | 11.14, 1.74 | 2.49, 0.02 | 29.3 29.4 5.0 | 2608 |
| 1185 | 13.20, 3.18 | 13.27, 2.96 | 2.52, 0.02 | 33.2 33.1 5.2 | 4190 |
| 1200 | 16.27, 7.11 | 16.52, 6.12 | 2.55, 0.02 | 38.9 38.5 5.3 | 8091 |
| 1215 | 13.84, 17.03 | 18.21, 15.53 | 2.57, 0.04 | 46.1 46.2 5.4 | 18914 |
| 1230 | 6.61, 15.82 | 9.58, 22.83 | 2.58, 0.03 | 44.9 51.3 5.4 | 26068 |
| 1245 | 2.53, 20.47 | -5.91, 24.57 | 2.60, 0.03 | 52.1 61.7 5.5 | 36326 |
| 1260 | -5.86, 15.38 | -9.57, 11.86 | 2.63, 0.04 | 58.3 65.6 5.6 | 36288 |
| 1275 | -8.39, 9.24 | -8.12, 6.81 | 2.64, 0.06 | 65.0 67.8 5.7 | 33694 |
| 1290 | -6.32, 5.12 | -6.06, 3.84 | 2.64, 0.09 | 65.5 69.1 5.7 | 28575 |
| 1305 | -5.28, 3.11 | -4.52, 2.31 | 2.60, 0.07 | 69.1 70.4 5.5 | 25144 |
| 1320 | -3.72, 1.69 | -3.06, 1.44 | 2.62, 0.03 | 71.2 69.0 5.6 | 20903 |
| 1335 | -2.48, 1.15 | -1.95, 1.20 | 2.65, 0.02 | 67.9 60.0 5.7 | 17218 |
| 1350 | -1.73, 0.95 | -1.51, 1.23 | 2.66, 0.03 | 62.2 51.7 5.8 | 15179 |
| 1365 | -1.18, 0.65 | -1.18, 0.77 | 2.67, 0.02 | 60.7 56.2 5.8 | 12971 |
| 1380 | -0.66, 0.46 | -0.66, 0.50 | 2.69, 0.01 | 53.7 51.8 5.9 | 9944 |
| 1395 | -0.23, 0.36 | -0.23, 0.37 | 2.71, 0.01 | 39.2 38.1 5.9 | 6750 |
| 1410 | 0.11, 0.29 | 0.12, 0.29 | 2.72, 0.01 | 17.8 17.2 6.0 | 3760 |
| 1425 | 0.39, 0.24 | 0.40, 0.24 | 2.73, 0.01 | 5.6 5.4 6.1 | 2211 |
| 1440 | 0.63, 0.20 | 0.64, 0.20 | 2.74, 0.01 | 1.7 1.6 6.1 | 1534 |
| 1455 | 0.83, 0.17 | 0.84, 0.17 | 2.76, 0.01 | 0.4 0.4 6.2 | 1165 |
| 1470 | 1.01, 0.15 | 1.02, 0.15 | 2.77, 0.01 | 0.1 0.1 6.2 | 931 |
| 1485 | 1.16, 0.13 | 1.17, 0.13 | 2.78, 0.00 | 0.2 0.2 6.2 | 770 |
| 1500 | 1.30, 0.12 | 1.31, 0.12 | 2.79, 0.00 | 0.5 0.5 6.3 | 652 |
| 1515 | 1.42, 0.10 | 1.43, 0.10 | 2.80, 0.00 | 0.8 0.8 6.3 | 562 |
| 1530 | 1.53, 0.09 | 1.54, 0.09 | 2.81, 0.00 | 1.2 1.2 6.4 | 491 |
| 1545 | 1.63, 0.08 | 1.64, 0.08 | 2.81, 0.00 | 1.5 1.5 6.4 | 435 |
| 1560 | 1.72, 0.08 | 1.72, 0.08 | 2.82, 0.00 | 1.8 1.9 6.4 | 388 |
| 1575 | 1.80, 0.07 | 1.81, 0.07 | 2.83, 0.00 | 2.1 2.2 6.5 | 349 |
| 1590 | 1.88, 0.06 | 1.88, 0.06 | 2.84, 0.00 | 2.4 2.5 6.5 | 316 |
| 1605 | 1.94, 0.06 | 1.95, 0.06 | 2.84, 0.00 | 2.7 2.7 6.5 | 289 |
| 1620 | 2.01, 0.05 | 2.01, 0.05 | 2.85, 0.00 | 3.0 3.0 6.6 | 265 |

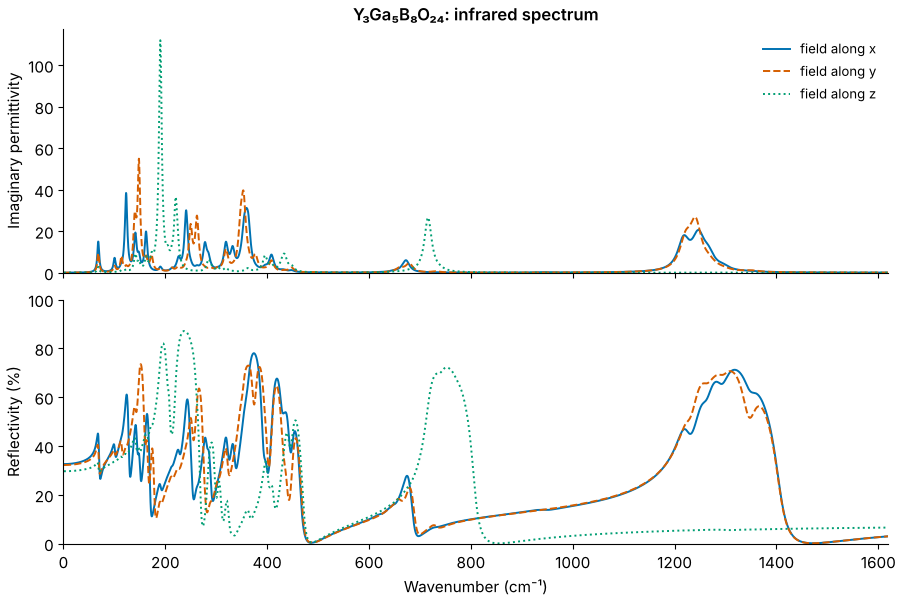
The imaginary permittivity (top) and the reflectivity at normal incidence (bottom) of polymorph F1 of Y3Ga5B8O24, for light polarised along each Cartesian axis. Each line has an assumed width of 3 cm⁻¹ plus 2% of its frequency.

Without damping, the widest bands of negative permittivity are 1349–1406 cm⁻¹ along x and y; 740–806 cm⁻¹ along z.

## Error bars

The whole strength is 34811 ± 30 km/mol per formula unit. Worked out again, it changes by 29.3 with the Born charges raised by the program's estimate of their error.

The error bars are numerical, and rounded up. They leave out the functional's own error, which is usually the larger, and all effects of temperature.

## Limits

Widths are assumed. Overtones, combinations, free carriers and the shifts that a powder's grains cause are left out.
